# The vibrations of LiPa2Cr6CuO24

The nominal charges in LiPa2Cr6CuO24 are Li +1, Pa +5, Cr +6, Cu +1 and O -2. These are the harmonic vibrations of its low states, in the open learned potential PET-OMat (pet-omat-s v1.0.0), an open potential that learned PBE.

## S1, at 0.0 meV/atom

Harmonic phonons, in a supercell of 34 atoms: the mean frequency is 10.83 THz and the highest 30.86 THz.
This small supercell only interpolates most wave vectors, so imaginary modes in it are weak evidence of instability. They came out at q = (0.5, 0.5, 0), 2.31i THz (its cell is too large to follow); q = (0.5, 0.5, 0.5), 2.28i THz (its cell is too large to follow); q = (0.5, 0, 0), 2.18i THz (its cell is too large to follow); q = (0, 0.5, 0.5), 2.16i THz (its cell is too large to follow).
On the mesh, 3.6% of the modes came out below 0.3i THz. Imaginary modes count as real in what follows.
The zero-point energy is 67.8 meV/atom. The vibrational free energy is 29.0 meV/atom at 300 K and -207.7 at 900 K, with entropies of 2.93 and 5.82 k per atom.

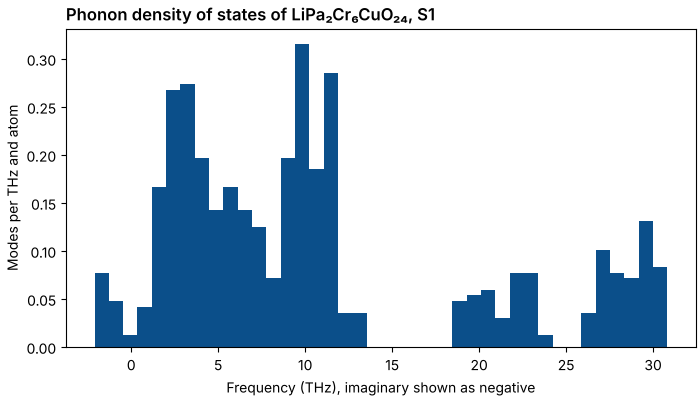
The harmonic phonon density of states of S1, from a supercell of 34 atoms in the learned potential. The mean frequency is 10.83 THz and the highest 30.81 THz.
